# The orderings of NaZn6Cu6Ag5I24 on framework F1

The nominal charges in NaZn6Cu6Ag5I24 are Na +1, Zn +2, Cu +1, Ag +1 and I -1. This lists ways in which its elements can be arranged on one framework, each relaxed, atoms and cell together. These energies come from a learned interatomic potential, not from DFT, and are for static structures at zero pressure.

Framework F1 was taken from state S1. In its cell of 42 atoms, Na, Cu, Zn and Ag share sites, which gives 102918816 arrangements. With the shared sites taken as alike it has space group Pmn21, and 3 symmetry operations map the cell on itself. 4275 distinct ones were relaxed. A lattice cluster expansion proposed most of them, by importance sampling, but every energy is the potential's own. In 32 the atoms left the framework as they relaxed.

The mean cell, in Å and degrees: a 10.331, b 11.195, c 13.448, α 80.6, β 87.6, γ 64.1
Its other atoms, in fractional coordinates:
I 0.479 0.829 0.180
I 0.238 0.805 0.940
I 0.824 0.774 0.999
I 0.630 0.483 0.020
I 0.592 0.772 0.737
I 0.006 0.420 0.822
I 0.388 0.493 0.780
I 0.758 0.425 0.583
I 0.147 0.487 0.518
I 0.901 0.471 0.275
I 0.490 0.439 0.332
I 0.298 0.158 0.356
I 0.261 0.432 0.072
I 0.668 0.091 0.157
I 0.057 0.156 0.112
I 0.426 0.090 0.917
I 0.817 0.160 0.850
I 0.562 0.140 0.605
I 0.163 0.102 0.663
I 0.968 0.821 0.684
I 0.928 0.099 0.407
I 0.332 0.755 0.488
I 0.730 0.818 0.447
I 0.096 0.759 0.250
The shared sites:
1 0.351 0.943 0.815
2 0.875 0.554 0.451
3 0.770 0.606 0.900
4 0.542 0.224 0.786
5 0.437 0.276 0.233
6 0.210 0.892 0.118
7 0.111 0.937 0.568
8 0.965 0.888 0.872
9 0.511 0.617 0.647
10 0.627 0.557 0.203
11 0.182 0.275 0.980
12 0.298 0.219 0.538
13 0.851 0.942 0.313
14 0.130 0.554 0.702
15 0.017 0.609 0.147
16 0.797 0.221 0.037
17 0.680 0.275 0.480
18 0.463 0.890 0.368

Each line gives the elements on the shared sites in that order, the space group before relaxing if it isn't P1, the number of arrangements that symmetry makes the same as this one, the relaxed volume in Å³/atom, and the energy in meV per atom above the lowest state of NaZn6Cu6Ag5I24 that the search found. These are the 100 lowest of the 4275, in no order.

Zn Cu Cu Cu Ag Cu Cu Na Ag Cu Ag Ag Ag Zn Zn Zn Zn Zn, ×3, 32.73, +0.9
Na Cu Ag Cu Cu Cu Cu Zn Zn Zn Zn Zn Zn Ag Cu Ag Ag Ag, ×3, 32.70, +1.2
Ag Cu Ag Ag Cu Cu Cu Zn Zn Zn Zn Zn Zn Na Cu Cu Ag Ag, ×3, 32.70, +1.2
Cu Ag Cu Cu Cu Cu Cu Zn Zn Zn Zn Zn Zn Ag Na Ag Ag Ag, ×3, 32.73, +1.3
Ag Ag Cu Cu Cu Cu Ag Zn Zn Zn Zn Zn Zn Cu Cu Ag Na Ag, ×3, 32.69, +1.4
Zn Cu Cu Cu Cu Cu Ag Cu Na Ag Ag Ag Ag Zn Zn Zn Zn Zn, ×3, 32.71, +1.1
Cu Cu Cu Ag Cu Ag Cu Zn Zn Zn Zn Zn Zn Ag Na Cu Ag Ag, ×3, 32.67, +1.5
Zn Ag Cu Cu Cu Cu Cu Na Cu Ag Ag Ag Ag Zn Zn Zn Zn Zn, ×3, 32.70, +1.5
Zn Cu Cu Cu Ag Cu Cu Ag Ag Cu Ag Ag Na Zn Zn Zn Zn Zn, ×3, 32.72, +1.3
Cu Cu Cu Cu Ag Na Cu Zn Zn Zn Zn Zn Zn Ag Ag Ag Ag Cu, ×3, 32.66, +1.4
Ag Cu Cu Cu Ag Cu Ag Zn Zn Zn Zn Zn Zn Ag Ag Na Cu Cu, ×3, 32.68, +1.3
Zn Cu Cu Cu Cu Ag Ag Cu Na Ag Ag Ag Cu Zn Zn Zn Zn Zn, ×3, 32.67, +1.3
Zn Ag Cu Cu Cu Cu Cu Ag Na Ag Ag Ag Cu Zn Zn Zn Zn Zn, ×3, 32.70, +1.2
Zn Ag Cu Cu Cu Cu Cu Ag Ag Cu Na Ag Ag Zn Zn Zn Zn Zn, ×3, 32.67, +1.3
Na Cu Cu Cu Cu Cu Ag Zn Zn Zn Zn Zn Zn Ag Ag Ag Ag Cu, ×3, 32.73, +1.3
Cu Cu Cu Ag Cu Cu Cu Zn Zn Zn Zn Zn Zn Na Ag Ag Ag Ag, ×3, 32.72, +1.4
Na Cu Cu Cu Cu Cu Cu Zn Zn Zn Zn Zn Zn Ag Ag Ag Ag Ag, ×3, 32.74, 0.0
Na Cu Cu Cu Ag Cu Cu Zn Zn Zn Zn Zn Zn Ag Ag Ag Ag Cu, ×3, 32.70, +1.3
Ag Ag Cu Cu Cu Cu Cu Zn Zn Zn Zn Zn Zn Ag Cu Ag Ag Na, ×3, 32.71, +1.1
Ag Cu Cu Cu Cu Ag Cu Zn Zn Zn Zn Zn Zn Ag Cu Ag Na Ag, ×3, 32.71, +0.8
Zn Ag Cu Cu Cu Cu Cu Ag Ag Cu Ag Ag Na Zn Zn Zn Zn Zn, ×3, 32.67, +1.3
Zn Ag Cu Cu Cu Cu Cu Ag Na Ag Cu Ag Ag Zn Zn Zn Zn Zn, ×3, 32.70, +1.5
Zn Cu Cu Cu Cu Ag Cu Ag Ag Cu Ag Na Ag Zn Zn Zn Zn Zn, ×3, 32.72, +1.0
Zn Cu Cu Cu Ag Cu Cu Ag Cu Ag Ag Ag Na Zn Zn Zn Zn Zn, ×3, 32.70, +1.0
Cu Ag Cu Cu Cu Cu Cu Zn Zn Zn Zn Zn Zn Ag Ag Ag Na Ag, ×3, 32.73, +1.3
Zn Ag Cu Cu Cu Cu Cu Cu Na Ag Ag Ag Ag Zn Zn Zn Zn Zn, ×3, 32.71, +1.4
Zn Cu Cu Cu Ag Cu Cu Ag Cu Ag Na Ag Ag Zn Zn Zn Zn Zn, ×3, 32.68, +1.4
Zn Cu Ag Cu Ag Cu Cu Na Cu Ag Ag Cu Ag Zn Zn Zn Zn Zn, ×3, 32.68, +1.4
Na Cu Cu Cu Cu Ag Cu Zn Zn Zn Zn Zn Zn Cu Ag Ag Ag Ag, ×3, 32.71, +1.3
Zn Cu Cu Ag Cu Cu Cu Ag Na Cu Ag Ag Ag Zn Zn Zn Zn Zn, ×3, 32.70, +1.0
Zn Cu Cu Cu Cu Ag Cu Ag Ag Ag Cu Na Ag Zn Zn Zn Zn Zn, ×3, 32.69, +1.4
Na Ag Cu Cu Cu Ag Cu Zn Zn Zn Zn Zn Zn Cu Cu Ag Ag Ag, ×3, 32.68, +1.4
Cu Cu Ag Cu Cu Ag Cu Zn Zn Zn Zn Zn Zn Cu Na Ag Ag Ag, ×3, 32.70, +1.3
Zn Ag Cu Cu Cu Cu Cu Ag Ag Ag Na Ag Cu Zn Zn Zn Zn Zn, ×3, 32.70, +0.9
Zn Ag Cu Cu Cu Cu Ag Cu Ag Ag Ag Na Cu Zn Zn Zn Zn Zn, ×3, 32.68, +1.4
Ag Ag Cu Ag Cu Cu Cu Zn Zn Zn Zn Zn Zn Cu Ag Cu Ag Na, ×3, 32.71, +1.2
Ag Cu Cu Cu Cu Cu Cu Zn Zn Zn Zn Zn Zn Ag Ag Ag Ag Na, ×3, 32.75, 0.0
Zn Cu Ag Cu Cu Cu Cu Ag Cu Ag Ag Ag Na Zn Zn Zn Zn Zn, ×3, 32.71, +0.9
Zn Cu Cu Ag Cu Cu Cu Ag Ag Na Ag Cu Ag Zn Zn Zn Zn Zn, ×3, 32.68, +1.2
Na Ag Cu Cu Cu Cu Ag Zn Zn Zn Zn Zn Zn Cu Ag Ag Cu Ag, ×3, 32.71, +1.1
Ag Cu Cu Cu Ag Cu Cu Zn Zn Zn Zn Zn Zn Na Ag Ag Cu Ag, ×3, 32.68, +1.2
Na Ag Cu Cu Cu Cu Cu Zn Zn Zn Zn Zn Zn Ag Cu Ag Ag Ag, ×3, 32.70, +0.8
Zn Cu Cu Cu Cu Cu Cu Ag Ag Ag Ag Na Ag Zn Zn Zn Zn Zn, ×3, 32.74, 0.0
Na Cu Cu Cu Cu Cu Ag Zn Zn Zn Zn Zn Zn Ag Cu Ag Ag Ag, ×3, 32.74, +1.1
Cu Cu Ag Cu Cu Cu Cu Zn Zn Zn Zn Zn Zn Ag Ag Ag Na Ag, ×3, 32.70, +0.9
Ag Cu Cu Cu Cu Cu Ag Zn Zn Zn Zn Zn Zn Na Ag Cu Ag Ag, ×3, 32.73, +1.4
Zn Ag Cu Cu Ag Cu Cu Ag Cu Ag Ag Cu Na Zn Zn Zn Zn Zn, ×3, 32.69, +1.1
Zn Cu Cu Cu Ag Cu Cu Ag Ag Ag Cu Ag Na Zn Zn Zn Zn Zn, ×3, 32.71, +0.5
Cu Ag Ag Cu Cu Cu Cu Zn Zn Zn Zn Zn Zn Cu Ag Ag Ag Na, ×3, 32.72, +1.3
Ag Cu Cu Cu Cu Ag Cu Zn Zn Zn Zn Zn Zn Ag Ag Cu Na Ag, ×3, 32.69, +1.2
Cu Ag Cu Cu Cu Cu Cu Zn Zn Zn Zn Zn Zn Ag Ag Ag Ag Na, ×3, 32.73, +1.4
Na Ag Cu Cu Cu Cu Ag Zn Zn Zn Zn Zn Zn Ag Cu Ag Cu Ag, ×3, 32.71, +1.3
Ag Cu Cu Cu Cu Cu Ag Zn Zn Zn Zn Zn Zn Na Ag Ag Ag Cu, ×3, 32.72, +0.9
Na Ag Cu Cu Cu Cu Cu Zn Zn Zn Zn Zn Zn Cu Ag Ag Ag Ag, ×3, 32.70, +0.9
Ag Cu Cu Ag Cu Cu Cu Zn Zn Zn Zn Zn Zn Ag Ag Na Ag Cu, ×3, 32.69, +1.5
Ag Cu Cu Cu Cu Cu Ag Zn Zn Zn Zn Zn Zn Ag Ag Ag Cu Na, ×3, 32.71, +1.1
Na Cu Cu Ag Cu Cu Cu Zn Zn Zn Zn Zn Zn Ag Ag Cu Ag Ag, ×3, 32.70, +1.0
Zn Cu Cu Cu Cu Ag Cu Ag Ag Cu Na Ag Ag Zn Zn Zn Zn Zn, ×3, 32.72, +1.0
Zn Cu Cu Ag Cu Cu Cu Cu Ag Ag Ag Na Ag Zn Zn Zn Zn Zn, ×3, 32.75, +0.9
Zn Cu Cu Cu Cu Ag Cu Ag Na Ag Ag Ag Cu Zn Zn Zn Zn Zn, ×3, 32.69, +0.9
Zn Ag Cu Cu Cu Cu Ag Cu Na Ag Ag Ag Cu Zn Zn Zn Zn Zn, ×3, 32.69, +1.4
Zn Cu Cu Ag Cu Cu Ag Ag Na Cu Ag Ag Cu Zn Zn Zn Zn Zn, ×3, 32.70, +1.5
Ag Cu Cu Cu Cu Cu Ag Zn Zn Zn Zn Zn Zn Ag Cu Ag Na Ag, ×3, 32.73, +1.1
Ag Cu Ag Cu Cu Cu Cu Zn Zn Zn Zn Zn Zn Na Cu Ag Ag Ag, ×3, 32.69, +1.2
Na Cu Cu Cu Cu Ag Cu Zn Zn Zn Zn Zn Zn Ag Ag Ag Ag Cu, ×3, 32.71, +0.9
Zn Cu Cu Cu Ag Cu Cu Ag Ag Cu Ag Na Ag Zn Zn Zn Zn Zn, ×3, 32.73, +1.2
Cu Cu Cu Cu Ag Cu Cu Zn Zn Zn Zn Zn Zn Ag Ag Ag Ag Na, ×3, 32.72, +1.2
Ag Ag Cu Cu Cu Cu Cu Zn Zn Zn Zn Zn Zn Ag Cu Na Ag Ag, ×3, 32.70, +1.5
Na Cu Cu Ag Cu Cu Cu Zn Zn Zn Zn Zn Zn Ag Ag Ag Cu Ag, ×3, 32.71, +0.8
Zn Cu Cu Cu Ag Cu Ag Ag Ag Na Ag Cu Cu Zn Zn Zn Zn Zn, ×3, 32.66, +1.4
Ag Cu Cu Cu Ag Cu Cu Zn Zn Zn Zn Zn Zn Ag Ag Na Ag Cu, ×3, 32.71, +0.9
Zn Ag Ag Cu Cu Cu Cu Ag Cu Ag Na Ag Cu Zn Zn Zn Zn Zn, ×3, 32.69, +1.4
Ag Cu Cu Cu Cu Ag Cu Zn Zn Zn Zn Zn Zn Cu Na Ag Ag Ag, ×3, 32.71, +1.2
Zn Cu Cu Cu Ag Cu Cu Ag Ag Na Ag Ag Cu Zn Zn Zn Zn Zn, ×3, 32.68, +1.4
Zn Cu Cu Cu Ag Cu Cu Ag Ag Na Cu Ag Ag Zn Zn Zn Zn Zn, ×3, 32.71, +0.8
Ag Cu Ag Cu Cu Cu Cu Zn Zn Zn Zn Zn Zn Ag Cu Ag Na Ag, ×3, 32.69, +1.1
Ag Cu Cu Ag Cu Cu Cu Zn Zn Zn Zn Zn Zn Na Ag Ag Ag Cu, ×3, 32.72, +0.7
Ag Cu Cu Cu Cu Cu Ag Zn Zn Zn Zn Zn Zn Ag Ag Na Ag Cu, ×3, 32.70, +1.0
Ag Cu Cu Cu Ag Ag Cu Zn Zn Zn Zn Zn Zn Ag Cu Cu Na Ag, ×3, 32.70, +1.2
Ag Cu Cu Cu Cu Ag Ag Zn Zn Zn Zn Zn Zn Cu Ag Na Ag Cu, ×3, 32.70, +1.3
Ag Cu Cu Cu Ag Ag Cu Zn Zn Zn Zn Zn Zn Cu Ag Na Ag Cu, ×3, 32.72, +1.2
Ag Cu Cu Cu Cu Cu Ag Zn Zn Zn Zn Zn Zn Ag Na Ag Ag Cu, ×3, 32.70, +1.4
Zn Cu Cu Cu Cu Cu Cu Ag Ag Ag Na Ag Ag Zn Zn Zn Zn Zn, ×3, 32.74, 0.0
Ag Cu Ag Cu Cu Cu Cu Zn Zn Zn Zn Zn Zn Ag Cu Na Ag Ag, ×3, 32.69, +1.5
Na Cu Cu Cu Ag Ag Cu Zn Zn Zn Zn Zn Zn Ag Cu Ag Ag Cu, ×3, 32.71, +1.3
Ag Cu Ag Cu Cu Cu Cu Zn Zn Zn Zn Zn Zn Na Ag Ag Ag Cu, ×3, 32.73, +1.2
Zn Cu Cu Ag Cu Cu Cu Ag Ag Cu Ag Na Ag Zn Zn Zn Zn Zn, ×3, 32.74, +1.0
Zn Cu Ag Cu Cu Cu Cu Ag Cu Na Ag Ag Ag Zn Zn Zn Zn Zn, ×3, 32.71, +1.2
Ag Ag Cu Ag Cu Cu Cu Zn Zn Zn Zn Zn Zn Cu Na Ag Cu Ag, ×3, 32.69, +1.4
Ag Cu Ag Cu Cu Cu Ag Zn Zn Zn Zn Zn Zn Cu Ag Na Cu Ag, ×3, 32.72, +1.3
Zn Ag Cu Cu Cu Cu Cu Cu Ag Ag Ag Na Ag Zn Zn Zn Zn Zn, ×3, 32.71, +1.3
Na Cu Cu Cu Cu Ag Cu Zn Zn Zn Zn Zn Zn Ag Cu Ag Ag Ag, ×3, 32.72, +1.0
Zn Cu Cu Cu Cu Ag Cu Cu Ag Ag Ag Ag Na Zn Zn Zn Zn Zn, ×3, 32.66, +1.5
Na Ag Cu Cu Cu Cu Cu Zn Zn Zn Zn Zn Zn Ag Ag Cu Ag Ag, ×3, 32.69, +1.1
Ag Ag Cu Cu Cu Cu Cu Zn Zn Zn Zn Zn Zn Ag Ag Na Ag Cu, ×3, 32.71, +1.3
Na Cu Cu Cu Cu Cu Ag Zn Zn Zn Zn Zn Zn Ag Ag Ag Cu Ag, ×3, 32.74, +0.6
Ag Ag Cu Cu Cu Cu Cu Zn Zn Zn Zn Zn Zn Cu Ag Ag Ag Na, ×3, 32.73, +0.5
Ag Ag Cu Cu Cu Ag Cu Zn Zn Zn Zn Zn Zn Ag Cu Cu Na Ag, ×3, 32.67, +1.3
Zn Cu Ag Cu Cu Cu Ag Ag Cu Ag Na Ag Cu Zn Zn Zn Zn Zn, ×3, 32.69, +1.3
Ag Cu Cu Cu Cu Na Cu Zn Zn Zn Zn Zn Zn Ag Ag Ag Ag Cu, ×3, 32.67, +1.4

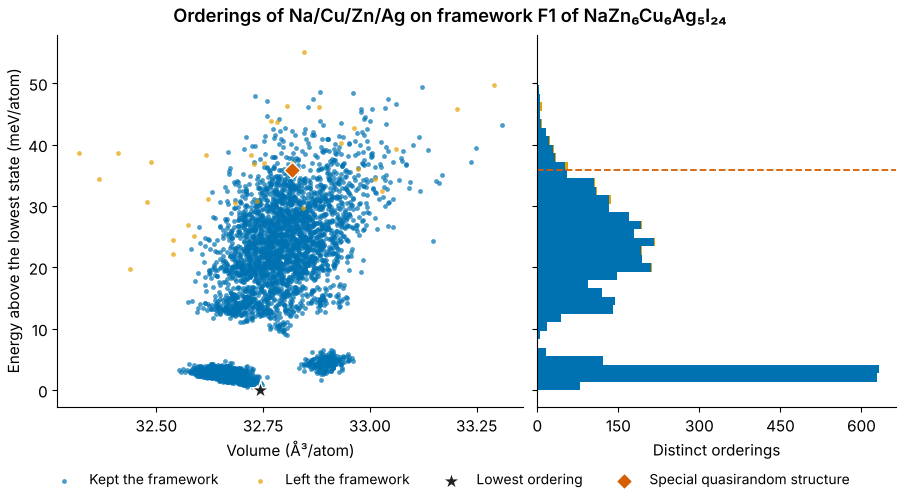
A sample of 4,275 orderings of Na/Cu/Zn/Ag in the 42-atom cell of framework F1, weighted towards low energies, lies from 0.0 to +55.1 meV/atom once relaxed. The special quasirandom structure lies at +35.9. In 32 the atoms left the framework.
